# Electron–phonon coupling and superconductivity: Sc5Sb2H21, polymorph S11

The nominal charges in Sc5Sb2H21 are Sc +3, Sb +3 and H -1.

## Electron–phonon coupling and superconductivity of Sc5Sb2H21 in polymorph S11

Structure: S11 (P1), 56 atoms

Phonons scatter a metal's electrons between states at the Fermi level, and the strength λ of that scattering sets their extra mass and whether they pair. It is λ = N Σ ⟨|∂H/∂q|²⟩/ω², summed over the modes of a supercell, where N is its density of states for one spin, q is a mode's mass-weighted amplitude, and the mean is over pairs of states at the Fermi level.

The modes are sorted by frequency into groups. A group's modes are displaced together, each by A/ω with a random sign, so that the mean square change ΔH of the Hamiltonian is A² times the group's sum, apart from cross terms that average out over patterns of signs. A is set so that no atom moves by more than 0.04 Å. VASP calculates each arrangement forward and reversed. Its Hamiltonian is rebuilt among the states at rest within 2 eV of the Fermi level, from its levels and the overlaps of the smooth orbitals, and ΔH is half the difference of the two.

Gaussians stand for the Fermi surface, and their width is their standard deviation. S is the weighted sum of |ΔH|² over pairs of different states, and P their weight. Pairs that lie too close in wave vector for the supercell to tell apart have the rest of the weight, n² − P, where n is the mesh's own density of states. They take D, the variance of the states' own shifts. So the mean square is [S + (n² − P) D]/n², or S/P where P exceeds n².

The modes are those of the learned potential PET-MAD. The same runs correct their stiffness: r is DFT's restoring work on a group, −Σ F·u over the atoms' forces and displacements, over the potential's, which is A² for each mode. A group's coupling is then λ = N × mean square/(A² r), and its frequency is the potential's times √r.

### The density of states

The electron density of the primitive cell of 56 atoms was converged on a mesh of 4×4×2, in r²SCAN+rVV10:

```
ENCUT = 500
EDIFF = 5.6e-06
NBANDS = 157
ISMEAR = 0
SIGMA = 0.15
METAGGA = R2SCAN
LUSE_VDW = True
BPARAM = 11.95
CPARAM = 0.0093
ISYM = -1
```

```
       N       E                     dE             d eps       ncg     rms          rms(c)
DAV:   1    -0.403168289452E+03   -0.40317E+03   -0.15252E+01 10260   0.380E+01    0.448E+00
DAV:   2    -0.401284404461E+03    0.18839E+01   -0.74016E+00 10125   0.232E+01    0.331E+00
DAV:   3    -0.400789878972E+03    0.49453E+00   -0.21643E+00 10515   0.130E+01    0.991E-01
DAV:   4    -0.400766148978E+03    0.23730E-01   -0.50139E-01 10470   0.102E+01    0.615E-01
DAV:   5    -0.400763691738E+03    0.24572E-02   -0.10350E-01 10380   0.283E+00    0.342E-01
DAV:   6    -0.400763711801E+03   -0.20064E-04   -0.20455E-02 10560   0.173E+00    0.224E-01
DAV:   7    -0.400762026195E+03    0.16856E-02   -0.91512E-03 10560   0.747E-01    0.936E-02
DAV:   8    -0.400761567599E+03    0.45860E-03   -0.36202E-03 10515   0.543E-01    0.525E-02
DAV:   9    -0.400761523504E+03    0.44096E-04   -0.11164E-03 10215   0.265E-01    0.325E-02
DAV:  10    -0.400761495626E+03    0.27878E-04   -0.45984E-04  8430   0.193E-01    0.142E-02
DAV:  11    -0.400761511769E+03   -0.16143E-04   -0.12690E-04  7620   0.936E-02    0.870E-03
DAV:  12    -0.400761517452E+03   -0.56835E-05   -0.23893E-05  6825   0.401E-02    0.272E-03
DAV:  13    -0.400761520425E+03   -0.29725E-05   -0.50296E-06  5790   0.315E-02
   1 F= -.40076152E+03 E0= -.40072839E+03  d E =-.662684E-01
 E-fermi :   2.6734
```

With that density and the kinetic-energy density held, the levels were found again on a mesh of 8×8×3, where the electrons fill them to 2.6148 eV. That mesh gives:

| Gaussians' width (eV) | States per eV, spin and cell at the Fermi level |
| --- | --- |
| 0.05 | 1.7909 |
| 0.1 | 1.4808 |
| 0.15 | 1.5966 |
| 0.2 | 1.8536 |
| 0.3 | 2.3734 |

With Gaussians of 0.1 eV, from −1 to +1 eV about the Fermi level in steps of 0.05 eV, it is:

```
0.872 0.586 0.425 0.352 0.320 0.283 0.225 0.172 0.175 0.289 0.547 0.950 1.422 1.803 1.931 1.785 1.509 1.295 1.244 1.336 1.481 1.616 1.768 2.031 2.470 3.084 3.862 4.834 6.024 7.319 8.441 9.067 8.989 8.232 7.095 6.068 5.616 5.971 7.057 8.517 9.870
```

λ and the Sommerfeld coefficient take the density of states at 0.15 eV, 0.057 per eV and atom. The carriers' calculation, which interpolates the bands, has 0.081 at 300 K, a difference that isn't counted in the bars.

### The main supercell, of 112 atoms

Its vectors are 8.85, 8.85 and 16.88 Å long. The potential's phonons, in THz, are:

```
3.04i 2.63i 2.03i 0.95i 0.19i 0.83 1.34 1.35 1.37 1.39 1.56 1.72 1.86 2.12 2.18 2.26
2.27 2.47 2.51 2.60 2.69 2.71 2.74 2.80 2.81 2.83 2.89 2.93 2.98 3.00 3.03 3.06
3.15 3.18 3.24 3.30 3.36 3.40 3.49 3.50 3.56 3.63 3.66 3.71 3.82 3.85 4.01 4.04
4.08 4.11 4.13 4.21 4.22 4.32 4.35 4.36 4.54 4.71 4.74 4.82 4.87 4.89 4.92 4.96
4.98 5.03 5.08 5.08 5.09 5.11 5.21 5.31 5.42 5.46 5.51 5.52 5.54 5.55 5.59 5.61
5.66 5.68 5.83 5.94 6.09 6.10 6.11 6.15 6.19 6.21 6.41 6.46 6.49 6.67 6.98 7.03
7.07 7.11 7.11 7.12 7.16 7.27 7.29 7.48 7.54 7.71 7.89 7.89 8.07 8.20 8.26 8.41
8.44 8.47 8.48 8.52 8.53 8.55 8.57 8.67 8.71 8.78 8.84 9.03 9.06 9.21 9.23 9.32
9.38 9.51 9.59 9.60 9.61 9.62 9.68 9.82 9.83 9.88 10.02 10.08 10.12 10.17 10.24 10.34
10.37 10.42 10.44 10.51 10.68 10.80 10.81 10.81 10.87 11.09 11.11 11.20 11.42 11.53 11.65 11.75
11.91 13.23 13.30 13.95 14.22 14.45 14.57 14.69 14.95 14.95 15.10 15.57 15.64 15.76 15.82 16.01
16.04 16.18 16.97 18.14 18.21 18.47 18.48 18.66 19.58 19.60 19.67 19.80 19.92 19.98 20.55 21.63
21.67 21.71 21.74 21.82 21.97 22.03 22.13 22.65 22.96 22.98 23.14 23.23 23.30 23.56 23.76 23.79
23.89 24.01 25.80 26.06 26.41 26.58 26.77 26.77 26.91 27.00 27.17 27.38 27.51 27.58 27.69 27.70
27.73 28.06 28.14 28.45 28.77 28.83 28.95 29.16 29.87 29.96 30.00 30.23 30.28 30.33 30.81 31.02
31.19 31.45 31.48 31.54 31.68 31.85 31.93 32.03 32.08 32.57 32.59 32.71 32.77 32.80 33.02 33.29
33.38 33.85 33.94 34.01 34.16 34.27 34.64 35.00 35.71 35.75 36.38 37.17 37.29 37.41 38.09 38.14
38.28 38.41 38.46 38.68 38.80 38.87 38.88 38.99 39.02 39.12 39.56 39.87 40.21 40.24 40.27 40.44
40.70 41.19 41.43 41.45 41.82 41.94 42.12 42.80 42.92 42.99 43.03 43.85 43.94 44.09 44.64 44.77
45.19 45.32 45.33 48.39 48.73 48.97 49.60 51.07 51.21 51.27 51.49 123.78 123.90 124.55 124.66 129.03
129.05 129.18 129.18 129.59 129.69 129.81 129.83 130.04 130.07 130.45 130.50 130.97 131.01
```

| Group | Modes | From (THz) | To (THz) | Geometric mean (THz) | Share on H | Share on Sc | Share on Sb |
| --- | --- | --- | --- | --- | --- | --- | --- |
| 1 | 36 | 0.83 | 3.56 | 2.44 | 0.37 | 0.18 | 0.45 |
| 2 | 64 | 3.63 | 7.54 | 5.35 | 0.38 | 0.54 | 0.08 |
| 3 | 79 | 7.71 | 18.66 | 11.09 | 0.79 | 0.21 | 0.00 |
| 4 | 131 | 19.58 | 51.49 | 32.16 | 0.99 | 0.01 | 0.00 |
| 5 | 18 | 123.78 | 131.01 | 128.60 | 1.00 | 0.00 | 0.00 |

At rest, on a 3×3×2 mesh of 9 distinct wave vectors, VASP gave the lines below. Each batch of displaced runs had its own run at rest, so n and P can differ in their last digits from those shown.

```
       N       E                     dE             d eps       ncg     rms          rms(c)
DAV:   1    -0.801857956102E+03   -0.80186E+03   -0.12136E+01 10460   0.152E+01    0.307E+00
DAV:   2    -0.801606690153E+03    0.25127E+00   -0.10858E+00 11340   0.293E+01    0.139E+00
DAV:   3    -0.801615746263E+03   -0.90561E-02   -0.55560E-01 11340   0.781E+00    0.661E-01
DAV:   4    -0.801624164200E+03   -0.84179E-02   -0.13202E-01 11340   0.290E+00    0.399E-01
DAV:   5    -0.801627220132E+03   -0.30559E-02   -0.22763E-02 11340   0.214E+00    0.175E-01
DAV:   6    -0.801628385084E+03   -0.11650E-02   -0.11705E-02 11340   0.104E+00    0.770E-02
DAV:   7    -0.801628670670E+03   -0.28559E-03   -0.36260E-03 10960   0.311E-01    0.543E-02
DAV:   8    -0.801628706558E+03   -0.35889E-04   -0.12404E-03 10310   0.171E-01    0.219E-02
DAV:   9    -0.801628741940E+03   -0.35381E-04   -0.54677E-04  8160   0.110E-01    0.118E-02
DAV:  10    -0.801628769969E+03   -0.28030E-04   -0.23300E-04  6630   0.107E-01    0.414E-03
DAV:  11    -0.801628787999E+03   -0.18030E-04   -0.14230E-04  6810   0.504E-02    0.538E-03
DAV:  12    -0.801628796499E+03   -0.84998E-05   -0.57872E-05  5940   0.601E-02
   1 F= -.80162880E+03 E0= -.80159458E+03  d E =-.684236E-01
 E-fermi :   2.6306
```

The root mean square force is 0.027 eV/Å. The levels within 0.45 eV of the Fermi level, measured from it, are:

```
(0, 0, 0.25): 0.115 0.442 0.445
(0, 0.333, −0.25): 0.116 0.304 0.337 0.347 0.440
(0, 0.333, 0.25): 0.116 0.304 0.337 0.347 0.439
(0.333, −0.333, −0.25): −0.227 0.119 0.287 0.346
(0.333, −0.333, 0.25): −0.228 0.119 0.286 0.347
(0.333, 0, −0.25): 0.116 0.303 0.338 0.347 0.437
(0.333, 0, 0.25): 0.116 0.302 0.339 0.347 0.437
(0.333, 0.333, −0.25): −0.081 −0.072 0.370 0.420
(0.333, 0.333, 0.25): −0.081 −0.072 0.374 0.420
```

With Gaussians of 0.15 eV this mesh has n = 3.3082 states per eV and spin, and its pairs of different states have the weight P = 6.0695 per eV².

As an example of the elements, these are the sizes in meV of pattern 1's ΔH among the levels nearest the Fermi level at (0.333, 0.333, −0.25), which lie at −0.081, −0.072, 0.370, 0.420, 0.499 and 0.531 eV:

```
Group 1
   0.15    0.35    0.70    0.23    0.23    0.47
   0.35    0.10    0.28    0.94    0.14    0.91
   0.70    0.28    0.15    0.55    0.24    0.72
   0.23    0.94    0.55    0.15    0.36    0.56
   0.23    0.14    0.24    0.36    0.20    0.53
   0.47    0.91    0.72    0.56    0.53    0.87
Group 2
   1.20    0.17    0.58    0.68    0.23    0.30
   0.17    1.80    0.44    0.53    0.12    1.08
   0.58    0.44    0.15    0.06    0.62    0.17
   0.68    0.53    0.06    2.25    1.07    0.48
   0.23    0.12    0.62    1.07    0.25    0.91
   0.30    1.08    0.17    0.48    0.91    0.24
Group 3
   0.05    0.23    1.02    2.72    1.57    1.57
   0.23    0.15    1.09    1.90    1.83    0.95
   1.02    1.09    0.50    0.50    0.87    1.00
   2.72    1.90    0.50    0.10    0.37    1.62
   1.57    1.83    0.87    0.37    0.15    0.47
   1.57    0.95    1.00    1.62    0.47    0.87
Group 4
   2.45    0.82    1.19    1.68    2.95    1.36
   0.82    1.90    0.97    2.37    1.24    4.55
   1.19    0.97    2.25    1.86    1.65    0.47
   1.68    2.37    1.86    0.39    0.74    2.10
   2.95    1.24    1.65    0.74    2.80    1.08
   1.36    4.55    0.47    2.10    1.08    2.68
Group 5
   5.33    0.51    2.13    0.47    4.78    1.14
   0.51    4.72    0.28    6.19    0.35    3.34
   2.13    0.28    2.31    0.25    3.98    0.29
   0.47    6.19    0.25    2.86    0.31    4.60
   4.78    0.35    3.98    0.31    3.83    0.79
   1.14    3.34    0.29    4.60    0.79    2.40
```

Pattern 1. VASP's last line for each group, forward and then reversed:

```
   1 F= -.80162863E+03 E0= -.80159445E+03  d E =-.683624E-01
   1 F= -.80162748E+03 E0= -.80159324E+03  d E =-.684969E-01
   1 F= -.80162664E+03 E0= -.80159242E+03  d E =-.684304E-01
   1 F= -.80162874E+03 E0= -.80159452E+03  d E =-.684293E-01
   1 F= -.80162475E+03 E0= -.80159053E+03  d E =-.684441E-01
   1 F= -.80162411E+03 E0= -.80158990E+03  d E =-.684180E-01
   1 F= -.80159852E+03 E0= -.80156404E+03  d E =-.689570E-01
   1 F= -.80159654E+03 E0= -.80156254E+03  d E =-.680083E-01
   1 F= -.80082635E+03 E0= -.80079218E+03  d E =-.683411E-01
   1 F= -.80095045E+03 E0= -.80091609E+03  d E =-.687127E-01
```

| Group | A² (meV) | DFT's work (meV) | S (meV²/eV²) | D (meV²) | Mean square (meV²) | Its λ |
| --- | --- | --- | --- | --- | --- | --- |
| 1 | 0.0302 | 0.88 | 1.261 | 0.093 | 0.157 | 0.0195 |
| 2 | 0.0348 | 2.37 | 0.945 | 0.292 | 0.217 | 0.0200 |
| 3 | 0.1520 | 9.32 | 5.634 | 0.371 | 0.680 | 0.0181 |
| 4 | 0.4629 | 62.58 | 13.361 | 6.694 | 4.202 | 0.0279 |
| 5 | 81.4017 | 1506.41 | 17.567 | 17.297 | 9.309 | 0.0004 |

Pattern 2. VASP's last line for each group, forward and then reversed:

```
   1 F= -.80162734E+03 E0= -.80159309E+03  d E =-.685003E-01
   1 F= -.80162921E+03 E0= -.80159503E+03  d E =-.683465E-01
   1 F= -.80162801E+03 E0= -.80159378E+03  d E =-.684614E-01
   1 F= -.80162780E+03 E0= -.80159360E+03  d E =-.683924E-01
   1 F= -.80162429E+03 E0= -.80159006E+03  d E =-.684557E-01
   1 F= -.80162773E+03 E0= -.80159353E+03  d E =-.684057E-01
   1 F= -.80157658E+03 E0= -.80154215E+03  d E =-.688653E-01
   1 F= -.80157873E+03 E0= -.80154465E+03  d E =-.681554E-01
   1 F= -.80079105E+03 E0= -.80075688E+03  d E =-.683312E-01
   1 F= -.80086362E+03 E0= -.80082924E+03  d E =-.687535E-01
```

| Group | A² (meV) | DFT's work (meV) | S (meV²/eV²) | D (meV²) | Mean square (meV²) | Its λ |
| --- | --- | --- | --- | --- | --- | --- |
| 1 | 0.0207 | 0.67 | 0.988 | 0.046 | 0.111 | 0.0202 |
| 2 | 0.0280 | 1.67 | 2.517 | 0.054 | 0.254 | 0.0291 |
| 3 | 0.1074 | 6.04 | 2.477 | 0.405 | 0.407 | 0.0153 |
| 4 | 0.7472 | 102.42 | 18.938 | 1.768 | 2.518 | 0.0104 |
| 5 | 88.0376 | 1631.85 | 20.058 | 19.739 | 10.625 | 0.0004 |

Pattern 3. VASP's last line for each group, forward and then reversed:

```
   1 F= -.80162937E+03 E0= -.80159520E+03  d E =-.683310E-01
   1 F= -.80162723E+03 E0= -.80159298E+03  d E =-.685053E-01
   1 F= -.80162602E+03 E0= -.80159181E+03  d E =-.684234E-01
   1 F= -.80162766E+03 E0= -.80159344E+03  d E =-.684418E-01
   1 F= -.80162254E+03 E0= -.80158832E+03  d E =-.684348E-01
   1 F= -.80162368E+03 E0= -.80158947E+03  d E =-.684194E-01
   1 F= -.80158700E+03 E0= -.80155264E+03  d E =-.687045E-01
   1 F= -.80158941E+03 E0= -.80155529E+03  d E =-.682422E-01
   1 F= -.80085728E+03 E0= -.80082305E+03  d E =-.684539E-01
   1 F= -.80096016E+03 E0= -.80092594E+03  d E =-.684434E-01
```

| Group | A² (meV) | DFT's work (meV) | S (meV²/eV²) | D (meV²) | Mean square (meV²) | Its λ |
| --- | --- | --- | --- | --- | --- | --- |
| 1 | 0.0173 | 0.52 | 0.371 | 0.111 | 0.083 | 0.0181 |
| 2 | 0.0642 | 4.04 | 3.415 | 0.413 | 0.496 | 0.0248 |
| 3 | 0.1752 | 12.25 | 31.321 | 0.261 | 2.978 | 0.0686 |
| 4 | 0.6002 | 81.26 | 33.548 | 1.873 | 3.900 | 0.0200 |
| 5 | 79.2681 | 1464.23 | 192.221 | 0.264 | 17.682 | 0.0007 |

Here N = 2 × 1.5966 = 3.1931 per eV, which is kept at every width. Averaged over the patterns:

| Group | r | Frequency times √r (THz) | λ at 0.05 eV | λ at 0.1 eV | λ at 0.15 eV | λ at 0.2 eV | λ at 0.3 eV |
| --- | --- | --- | --- | --- | --- | --- | --- |
| 1 | 0.849 | 2.25 | 0.0088 | 0.0106 | 0.0193 | 0.0316 | 0.0500 |
| 2 | 0.993 | 5.33 | 0.0213 | 0.0146 | 0.0247 | 0.0357 | 0.0427 |
| 3 | 0.791 | 9.86 | 0.0669 | 0.0354 | 0.0340 | 0.0357 | 0.0344 |
| 4 | 1.037 | 32.76 | 0.0049 | 0.0142 | 0.0194 | 0.0218 | 0.0214 |
| 5 | 1.028 | 130.39 | 0.0007 | 0.0004 | 0.0005 | 0.0004 | 0.0002 |
| Sum |  |  | 0.1026 | 0.0752 | 0.0978 | 0.1252 | 0.1488 |

### The small supercell, of 56 atoms

Its vectors are 5.95, 6.55 and 16.88 Å long. The potential's phonons, in THz, are:

```
3.04i 2.03i 0.20i 0.83 1.37 1.72 2.26 2.27 2.51 2.60 2.81 2.83 2.89 2.93 2.98 3.18
3.24 3.30 3.40 3.50 3.56 3.63 3.82 4.01 4.08 4.13 4.22 4.35 4.71 4.82 4.89 4.98
5.08 5.09 5.11 5.21 5.55 5.59 5.68 5.83 5.94 6.15 6.41 6.46 6.49 6.67 6.98 7.03
7.11 7.16 7.27 7.70 8.07 8.47 8.48 8.53 8.57 9.03 9.06 9.23 9.32 9.38 9.51 9.60
9.62 9.68 9.83 9.88 10.12 10.24 10.34 10.42 10.51 10.80 10.81 11.11 11.53 11.65 11.91 13.30
13.95 14.45 14.69 14.95 15.10 15.64 16.04 16.97 18.14 18.21 18.66 19.67 19.92 20.54 21.63 21.67
21.97 22.13 22.65 22.96 22.98 23.76 24.01 25.80 26.05 26.58 26.77 27.38 27.58 27.73 28.06 28.13
28.45 28.95 29.16 29.87 30.33 30.81 31.02 31.48 31.54 31.68 31.93 32.03 32.71 33.02 33.29 33.38
34.01 34.64 35.00 35.71 35.75 36.38 37.41 38.41 38.88 38.99 39.12 39.56 39.87 40.21 41.19 41.82
41.94 42.12 42.80 43.03 43.85 44.64 44.77 45.33 48.39 49.60 51.07 51.27 123.78 124.55 129.03 129.18
129.59 129.81 130.04 130.45 130.97
```

| Group | Modes | From (THz) | To (THz) | Geometric mean (THz) | Share on H | Share on Sc | Share on Sb |
| --- | --- | --- | --- | --- | --- | --- | --- |
| 1 | 19 | 0.83 | 3.63 | 2.58 | 0.39 | 0.26 | 0.35 |
| 2 | 30 | 3.82 | 7.70 | 5.51 | 0.40 | 0.51 | 0.09 |
| 3 | 39 | 8.07 | 18.66 | 11.33 | 0.80 | 0.20 | 0.00 |
| 4 | 65 | 19.67 | 51.27 | 32.26 | 0.99 | 0.01 | 0.00 |
| 5 | 9 | 123.78 | 130.97 | 128.58 | 1.00 | 0.00 | 0.00 |

At rest, on a 4×4×2 mesh of 16 distinct wave vectors, VASP gave the lines below. Each batch of displaced runs had its own run at rest, so n and P can differ in their last digits from those shown.

```
       N       E                     dE             d eps       ncg     rms          rms(c)
DAV:   1    -0.403583770923E+03   -0.40358E+03   -0.16842E+01 10395   0.378E+01    0.518E+00
DAV:   2    -0.401914321074E+03    0.16694E+01   -0.15443E+01 10140   0.254E+01    0.414E+00
DAV:   3    -0.400788448814E+03    0.11259E+01   -0.22296E+00 10500   0.127E+01    0.145E+00
DAV:   4    -0.400766137171E+03    0.22312E-01   -0.62244E-01 10545   0.178E+01    0.642E-01
DAV:   5    -0.400766833985E+03   -0.69681E-03   -0.23916E-01 10500   0.432E+00    0.397E-01
DAV:   6    -0.400766090689E+03    0.74330E-03   -0.72370E-02 10320   0.293E+00    0.313E-01
DAV:   7    -0.400764878672E+03    0.12120E-02   -0.58579E-02 10005   0.276E+00    0.265E-01
DAV:   8    -0.400761375219E+03    0.35035E-02   -0.14671E-02 10380   0.126E+00    0.727E-02
DAV:   9    -0.400761579051E+03   -0.20383E-03   -0.25387E-03 10440   0.379E-01    0.487E-02
DAV:  10    -0.400761497135E+03    0.81916E-04   -0.37972E-04  9825   0.183E-01    0.181E-02
DAV:  11    -0.400761506995E+03   -0.98604E-05   -0.16322E-04  7500   0.773E-02    0.191E-02
DAV:  12    -0.400761514041E+03   -0.70452E-05   -0.59859E-05  7650   0.104E-01    0.514E-03
DAV:  13    -0.400761519751E+03   -0.57100E-05   -0.24737E-05  7665   0.345E-02    0.350E-03
DAV:  14    -0.400761521828E+03   -0.20771E-05   -0.68546E-06  5835   0.297E-02
   1 F= -.40076152E+03 E0= -.40072839E+03  d E =-.662598E-01
 E-fermi :   2.6734
```

The root mean square force is 0.034 eV/Å. The levels within 0.45 eV of the Fermi level, measured from it, are:

```
(0.125, −0.375, −0.25): −0.152 −0.026 0.127
(0.125, −0.375, 0.25): −0.152 −0.026 0.128
(0.125, −0.125, −0.25): 0.114 0.427
(0.125, −0.125, 0.25): 0.114 0.426
(0.125, 0.125, −0.25): 0.113 0.428
(0.125, 0.125, 0.25): 0.114 0.428
(0.125, 0.375, −0.25): −0.152 −0.025 0.124
(0.125, 0.375, 0.25): −0.152 −0.025 0.125
(0.375, −0.375, −0.25): 0.083 0.438
(0.375, −0.375, 0.25): 0.083 0.438
(0.375, −0.125, −0.25): 0.369
(0.375, −0.125, 0.25): 0.371
(0.375, 0.125, −0.25): 0.367
(0.375, 0.125, 0.25): 0.368
(0.375, 0.375, −0.25): 0.081 0.440
(0.375, 0.375, 0.25): 0.081 0.440
```

With Gaussians of 0.15 eV this mesh has n = 2.6802 states per eV and spin, and its pairs of different states have the weight P = 6.2853 per eV².

As an example of the elements, these are the sizes in meV of pattern 1's ΔH among the levels nearest the Fermi level at (0.125, 0.375, −0.25), which lie at −0.853, −0.152, −0.025, 0.124, 0.460 and 0.505 eV:

```
Group 1
   0.60    0.12    0.32    0.36    1.00    0.22
   0.12    0.45    0.18    0.56    0.45    0.25
   0.32    0.18    0.05    0.24    0.19    0.62
   0.36    0.56    0.24    1.05    0.54    0.91
   1.00    0.45    0.19    0.54    0.80    0.68
   0.22    0.25    0.62    0.91    0.68    0.95
Group 2
   6.85    1.36    0.55    2.05    2.19    4.62
   1.36    1.55    3.44    1.44    0.83    0.35
   0.55    3.44    1.40    0.70    1.24    0.27
   2.05    1.44    0.70    1.45    0.31    2.05
   2.19    0.83    1.24    0.31    0.95    5.37
   4.62    0.35    0.27    2.05    5.37    1.00
Group 3
   1.85    3.36    1.01    1.62    1.31    0.27
   3.36    2.15    3.10    1.59    3.70    0.51
   1.01    3.10    0.50    1.56    1.07    1.03
   1.62    1.59    1.56    1.80    2.54    3.23
   1.31    3.70    1.07    2.54    0.41    4.63
   0.27    0.51    1.03    3.23    4.63    0.04
Group 4
  12.90    2.64    2.58    3.30    1.85    2.68
   2.64   10.59    3.64    1.88    3.46    1.69
   2.58    3.64   11.35    2.49    6.05    0.89
   3.30    1.88    2.49    6.25    4.46    2.47
   1.85    3.46    6.05    4.46   13.28    5.47
   2.68    1.69    0.89    2.47    5.47    9.23
Group 5
   5.10    2.10    0.32    0.27    0.28    1.61
   2.10    4.30   10.70    8.33   10.89    0.71
   0.32   10.70    4.41    0.84    0.12    7.44
   0.27    8.33    0.84    4.60    0.87    5.70
   0.28   10.89    0.12    0.87    5.07    8.32
   1.61    0.71    7.44    5.70    8.32    4.68
```

Pattern 1. VASP's last line for each group, forward and then reversed:

```
   1 F= -.40076112E+03 E0= -.40072802E+03  d E =-.661996E-01
   1 F= -.40076139E+03 E0= -.40072823E+03  d E =-.663150E-01
   1 F= -.40076015E+03 E0= -.40072695E+03  d E =-.664046E-01
   1 F= -.40075834E+03 E0= -.40072528E+03  d E =-.661220E-01
   1 F= -.40075748E+03 E0= -.40072414E+03  d E =-.666800E-01
   1 F= -.40075625E+03 E0= -.40072333E+03  d E =-.658335E-01
   1 F= -.40073623E+03 E0= -.40070275E+03  d E =-.669523E-01
   1 F= -.40073798E+03 E0= -.40070520E+03  d E =-.655663E-01
   1 F= -.40019294E+03 E0= -.40015979E+03  d E =-.663110E-01
   1 F= -.40005612E+03 E0= -.40002306E+03  d E =-.661343E-01
```

| Group | A² (meV) | DFT's work (meV) | S (meV²/eV²) | D (meV²) | Mean square (meV²) | Its λ |
| --- | --- | --- | --- | --- | --- | --- |
| 1 | 0.0185 | 0.50 | 0.862 | 0.098 | 0.132 | 0.0094 |
| 2 | 0.1530 | 4.73 | 29.301 | 0.467 | 4.137 | 0.0443 |
| 3 | 0.2678 | 9.64 | 32.443 | 2.147 | 4.785 | 0.0334 |
| 4 | 0.7174 | 48.84 | 46.129 | 4.010 | 6.923 | 0.0148 |
| 5 | 140.3218 | 1294.45 | 346.572 | 0.097 | 48.257 | 0.0005 |

Pattern 2. VASP's last line for each group, forward and then reversed:

```
   1 F= -.40076117E+03 E0= -.40072806E+03  d E =-.662275E-01
   1 F= -.40076154E+03 E0= -.40072839E+03  d E =-.662913E-01
   1 F= -.40075812E+03 E0= -.40072483E+03  d E =-.665754E-01
   1 F= -.40076226E+03 E0= -.40072929E+03  d E =-.659366E-01
   1 F= -.40075723E+03 E0= -.40072387E+03  d E =-.667205E-01
   1 F= -.40075785E+03 E0= -.40072496E+03  d E =-.657881E-01
   1 F= -.40074151E+03 E0= -.40070835E+03  d E =-.663104E-01
   1 F= -.40074261E+03 E0= -.40070949E+03  d E =-.662491E-01
   1 F= -.40000979E+03 E0= -.39997669E+03  d E =-.661964E-01
   1 F= -.40016930E+03 E0= -.40013609E+03  d E =-.664204E-01
```

| Group | A² (meV) | DFT's work (meV) | S (meV²/eV²) | D (meV²) | Mean square (meV²) | Its λ |
| --- | --- | --- | --- | --- | --- | --- |
| 1 | 0.0136 | 0.27 | 1.125 | 0.094 | 0.168 | 0.0163 |
| 2 | 0.0938 | 2.76 | 12.965 | 1.217 | 1.957 | 0.0342 |
| 3 | 0.2641 | 8.49 | 31.742 | 1.402 | 4.594 | 0.0325 |
| 4 | 0.5893 | 38.91 | 22.087 | 3.349 | 3.493 | 0.0091 |
| 5 | 147.5914 | 1366.46 | 6.333 | 23.649 | 3.835 | 0.0000 |

Pattern 3. VASP's last line for each group, forward and then reversed:

```
   1 F= -.40076092E+03 E0= -.40072791E+03  d E =-.660117E-01
   1 F= -.40076126E+03 E0= -.40072801E+03  d E =-.665055E-01
   1 F= -.40076056E+03 E0= -.40072749E+03  d E =-.661425E-01
   1 F= -.40076128E+03 E0= -.40072809E+03  d E =-.663671E-01
   1 F= -.40075784E+03 E0= -.40072485E+03  d E =-.659876E-01
   1 F= -.40075908E+03 E0= -.40072581E+03  d E =-.665339E-01
   1 F= -.40073549E+03 E0= -.40070205E+03  d E =-.668852E-01
   1 F= -.40073927E+03 E0= -.40070645E+03  d E =-.656422E-01
   1 F= -.40022154E+03 E0= -.40018837E+03  d E =-.663482E-01
   1 F= -.40018988E+03 E0= -.40015676E+03  d E =-.662490E-01
```

| Group | A² (meV) | DFT's work (meV) | S (meV²/eV²) | D (meV²) | Mean square (meV²) | Its λ |
| --- | --- | --- | --- | --- | --- | --- |
| 1 | 0.0348 | 0.77 | 1.245 | 0.881 | 0.283 | 0.0107 |
| 2 | 0.0428 | 1.17 | 1.616 | 0.090 | 0.236 | 0.0090 |
| 3 | 0.2032 | 6.46 | 10.823 | 0.567 | 1.578 | 0.0145 |
| 4 | 0.7038 | 48.29 | 61.936 | 4.600 | 9.197 | 0.0201 |
| 5 | 122.4358 | 1128.34 | 3.994 | 20.574 | 3.129 | 0.0000 |

Here N = 1 × 1.5966 = 1.5966 per eV, which is kept at every width. Averaged over the patterns:

| Group | r | Frequency times √r (THz) | λ at 0.05 eV | λ at 0.1 eV | λ at 0.15 eV | λ at 0.2 eV | λ at 0.3 eV |
| --- | --- | --- | --- | --- | --- | --- | --- |
| 1 | 1.215 | 2.85 | 0.0098 | 0.0119 | 0.0121 | 0.0144 | 0.0224 |
| 2 | 0.974 | 5.44 | 0.0095 | 0.0260 | 0.0292 | 0.0286 | 0.0298 |
| 3 | 0.854 | 10.47 | 0.0116 | 0.0255 | 0.0268 | 0.0257 | 0.0256 |
| 4 | 1.040 | 32.89 | 0.0078 | 0.0141 | 0.0147 | 0.0153 | 0.0164 |
| 5 | 1.026 | 130.23 | 0.0001 | 0.0002 | 0.0002 | 0.0002 | 0.0002 |
| Sum |  |  | 0.0388 | 0.0777 | 0.0830 | 0.0843 | 0.0944 |

### The coupling and the temperature

| Gaussians' width (eV) | States per eV and atom at the Fermi level | λ in 112 atoms, at a fixed density of states | λ in 56 atoms, at a fixed density of states |
| --- | --- | --- | --- |
| 0.05 | 0.0640 | 0.103 | 0.039 |
| 0.1 | 0.0529 | 0.075 | 0.078 |
| 0.15 | 0.0570 | 0.098 | 0.083 |
| 0.2 | 0.0662 | 0.125 | 0.084 |
| 0.3 | 0.0848 | 0.149 | 0.094 |

The main supercell's patterns give 0.086, 0.075 and 0.132 at 0.15 eV, and their mean is λ = 0.098. Each group's standard deviation over the patterns, as a share of its mean and pooled over the supercells, is 0.22, 0.46, 0.68, 0.42 and 1.03. Times its part of λ and over √3, these give 0.0024, 0.0065, 0.0134, 0.0047 and 0.0003, which in quadrature are the sampling error. The other errors are the difference from the smaller supercell, the average's largest change over the widths at which its mesh keeps half its density of states, and the density of states' largest change with the width:

| Sampling | Difference from the smaller cell, its sampling included | Gaussians' width in the average | In the density of states | In quadrature |
| --- | --- | --- | --- | --- |
| 0.016 | 0.015 | 0.051 | 0.048 | 0.073 |

At 47.99 K for each THz the groups' frequencies are 108, 256, 473, 1572 and 6258 K. Weighted by their parts of λ, their logarithmic mean is ω_log = 389 K and their root mean square is ω₂ = 882 K.

Allen and Dynes's formula is Tc = f₁ f₂ (ω_log/1.2) exp[−1.04 (1 + λ)/(λ − μ* (1 + 0.62 λ))], with f₁ = [1 + (λ/(2.46 (1 + 3.8 μ*)))^(3/2)]^(1/3) and f₂ = 1 + (ω₂/ω_log − 1) λ²/(λ² + (1.82 (1 + 6.3 μ*) ω₂/ω_log)²). It is zero where the denominator isn't positive. For μ* = 0.1 the denominator is −0.008, f₁ = 1.002 and f₂ = 1.000. In K, at λ and at the two ends of its bar:

| Coulomb repulsion μ*, a setting | At λ = 0.10 | At λ = 0.02 | At λ = 0.17 |
| --- | --- | --- | --- |
| 0 | under 0.01 | under 0.01 | 0.26 |
| 0.1 | under 0.01 | under 0.01 | under 0.01 |
| 0.13 | under 0.01 | under 0.01 | under 0.01 |
| 0.16 | under 0.01 | under 0.01 | under 0.01 |

The electrons' heat capacity is γT, with γ = (π²k²/3) × 0.0570 per eV and atom × (1 + λ) = 0.148 mJ/K² for a mole of atoms.

The density's relative error, 0.487, moves both factors, and λ's other errors come to 0.055, so γ's bar is 0.134 × √(0.055² + [0.487 × (1 + 2λ)]²) = 0.079 mJ/K². The smaller supercell has ω_log = 406 K.

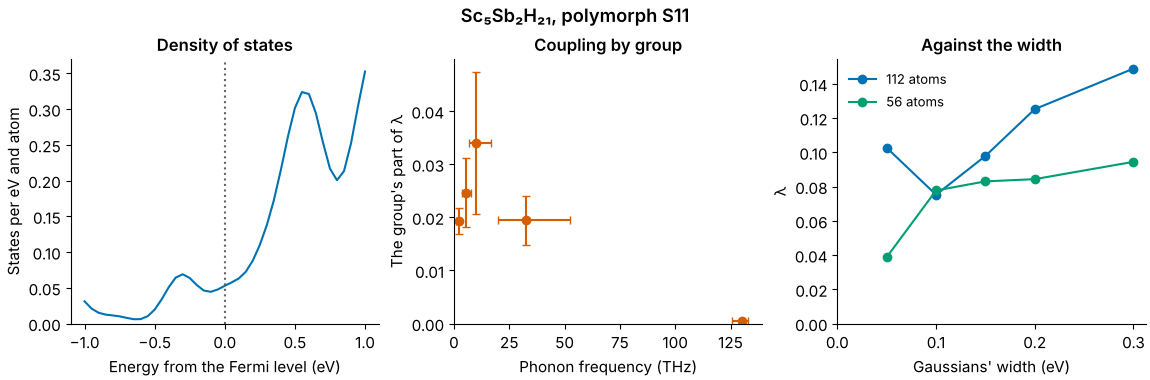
The density of states of both spins, with Gaussians of 0.1 eV (left). Each group of phonons' part of the coupling λ in the main supercell, with its range of frequencies and its sampling error (middle). The whole of λ against the width of the Gaussians that stand for the Fermi surface, at a fixed density of states (right).

### Limits

The strongest group's part scatters by 68% between patterns, pooled over the 6 patterns of both supercells. The main supercell's 3 can't average that out. So λ may be well off in either direction.

λ changes by over a quarter among the Gaussians' widths that were tried, on a mesh of 9 wave vectors. Its bar holds that change, and no finer mesh was tried.

The main supercell holds 2 of the phonons' wave vectors, and the smaller one Γ alone. In the smaller one, pairs of different states have 87% of the weight, against 55% in the main one, and the states' own shifts stand in for the rest.

The Coulomb repulsion μ* wasn't calculated, so the temperature is given for several settings, and always with the same mean phonon.

Every mode takes its group's mean correction to the stiffness, though the coupling itself softens the modes that couple most. Using the mean therefore tends to underestimate λ, which no bar covers.

The theory is isotropic and harmonic. Spin polarisation, spin fluctuations and spin–orbit coupling are left out, and no bar covers those or the functional's error.

Relaxed in PET-MAD the atoms moved by up to 0.53 Å, so its curvatures were taken at DFT's positions.

Modes that are imaginary or under 0.25 THz in PET-MAD, which need not be so in DFT, are left out: 5 of the supercell's 333.

### Wall time and hardware

Phonons by finite displacements in PET-MAD, supercells of 112 and 56 atoms: 313 s of wall time on 16 virtual x86-64 CPUs (AMD EPYC), loading included
VASP, r²SCAN+rVV10, 56 atoms on 96 wave vectors: 1736 s of wall time on 60 virtual x86-64 CPUs
VASP, r²SCAN+rVV10, displaced supercell of 112 atoms on 9 wave vectors: a median of 488 s of wall time each over 30 runs, on 60 virtual x86-64 CPUs
VASP, r²SCAN+rVV10, displaced supercell of 56 atoms on 16 wave vectors: a median of 200 s of wall time each over 30 runs, on 60 virtual x86-64 CPUs
